# The electronic properties of each polymorph of K4TlSb6AuO18

The nominal charges in K4TlSb6AuO18 are K +1, Tl +1, Sb +5, Au +1 and O -2. A search with a learned interatomic potential found its low states, of which a few were chosen to stand for the rest. The states were relaxed in DFT (VASP 6.6.1, r²SCAN+rVV10, PAW, a cutoff of 600 eV, no spin-orbit coupling and no U), keeping their symmetry. They were picked by the potential's energies, as the lowest states of the close polymorphs and of some unlike ones, with samples of the orderings, so some low states are left out. The relaxations used a coarser k-mesh than the final energies and bands. A structure is given by its space group, its conventional cell in Å and degrees, and one atom of each site, with its Wyckoff position and fractional coordinates. Wave vectors and meshes refer to the primitive cell that was calculated, which isn't always the one printed. An atom's neighbours are those within 1.2 times the distance of its nearest, with each distance scaled by the two atoms' covalent radii, and any within the sum of those radii.

The states, with their space group (at a looser tolerance than in the listed structures), their energy in meV per atom above the lowest in DFT and in the learned potential, their volume in Å³/atom, and their r²SCAN+rVV10 gap in eV:
F1-1 (an ordered state), P1: 0.0, 0.0, 15.50, 2.32 (4.22 in the hybrid)
F1-2 (an ordered state), P1: +0.1, +0.1, 15.49, 2.31 (4.22 in the hybrid)
F1-3 (an ordering of polymorph F1), P1: +0.1, +0.2, 15.50, 2.31 (4.22 in the hybrid)
F1-14 (an ordering of polymorph F1), P1: +0.4, +0.6, 15.51, 2.41 (4.38 in the hybrid)
S15 (an ordered state), P1: +0.9, +1.2, 15.49, 2.29 (4.17 in the hybrid)
S28 (an ordered state), P1: +1.1, +1.7, 15.48, 2.25 (4.17 in the hybrid)
S24 (an ordered state of polymorph S28), P1: +1.1, +1.6, 15.47, 2.30 (4.24 in the hybrid)
F1-37 (an ordering of polymorph F1), P1: +1.7, +1.8, 15.55, 2.36 (4.30 in the hybrid)
S23 (an ordered state), P1: +2.4, +1.5, 15.64, 2.36 (4.25 in the hybrid)
S33 (an ordered state), P1: +2.5, +1.8, 15.65, 2.38 (4.29 in the hybrid)
F1-73 (an ordering of polymorph F1), P1: +2.9, +2.9, 15.55, 2.62 (4.62 in the hybrid)
S68 (an ordered state), P1: +3.4, +2.5, 15.67, 2.40 (4.29 in the hybrid)
S1542 (an ordered state), P1: +11.4, +21.5, 14.23, 1.38 (3.37 in the hybrid)
F1-SQS (a special quasirandom structure of polymorph F1), P1: +20.4, +19.4, 15.76, 1.88 (3.93 in the hybrid)
The hybrid's share of exact exchange is 1/ε∞. For S15, S1542, F1-3, F1-37, F1-73, F1-14, F1-2, S23, S24, S28, S33 and S68 it was taken from another low structure's ε∞. Any other ordering takes its framework's.

The polymorphs in DFT, with the static energy of the lowest state calculated for each, in meV per atom above the lowest of all and then against the competing mixture:
F1-1: 0.0, +31.1
F1-2: +0.1, +31.2
F1: +0.1, +31.2
S15: +0.9, +31.9
S28: +1.1, +32.1
S23: +2.4, +33.4
S33: +2.5, +33.6
S68: +3.4, +34.4
S1542: +11.4, +42.5
In static DFT K4TlSb6AuO18 lies 31.1 meV/atom above KSbO3, TlSbO3, Au, KSb5O13 and TlSbO4, which are DFT's lowest mixture of the solids that the potential put in a mixture at any temperature. With the potential's free energies shifted by DFT, the lowest polymorph with DFT and its free energy above the products in meV per atom are F1 at +30.9 at 100 K, F1 at +29.6 at 300 K, F1 at +28.6 at 450 K, F1 at +27.8 at 600 K and F1 at +32.0 at 900 K. On that basis, at 100, 300 and 450 K K4TlSb6AuO18 is unstable, and would split into Au, KSb5O13, KSbO3, TlSbO3 and TlSbO4; at 600 K it is unstable, and would split into Au, K3Sb5O14, KSbO3, TlSbO3 and TlSbO4; at 900 K it is unstable, and would split into Au, K3Sb5O14, KSbO3, TlSbO3 and O2 gas.

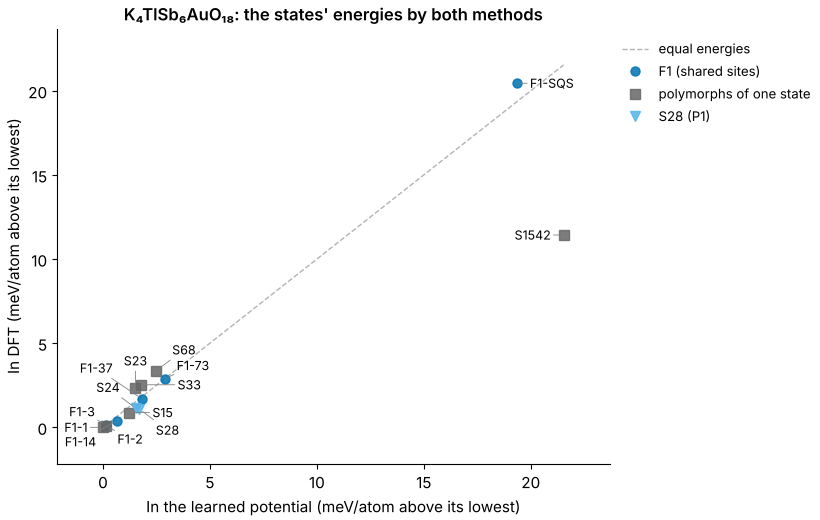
The static energies of the 14 states relaxed in r²SCAN+rVV10 against the learned potential's, by polymorph. Both put F1-1 lowest. After a common shift the two differ by 2.7 meV/atom, as a root mean square.

## Each polymorph's properties

Each polymorph has its own properties, averaged over its own orderings and no others. An ordering's share is the potential's, for all the orderings that it stands for, times the Boltzmann factor of what DFT changes in the energy of its cell. Where one ordering's DFT energy is rough, its polymorph keeps the potential's shares, and DFT moves no weight. An error of 1 meV per atom in a large cell is several kT, so DFT's shares can fall on one ordering by chance, and the average under the potential's own shares follows in brackets. The spread is that over the orderings. The polymorphs' properties are for static structures, with no thermal expansion and no shift of the gap by vibrations.

Polymorph F1-2, which is taken as one ordered structure:
volume: 15.49 Å³/atom
r²SCAN+rVV10 gap: 2.313 eV
r²SCAN+rVV10 direct gap: 2.473 eV
gap in the hybrid: 4.216 eV
mean inverse hole mass: 0.29 per electron mass
mean inverse electron mass: 1.23 per electron mass

Polymorph F1 at 100 K: F1-14 57%, F1-3 42%. That is 2.0 effective orderings, and DFT moved 35% of the weight.
volume: 15.50 Å³/atom, spread 0.01 (15.50)
r²SCAN+rVV10 gap: 2.371 eV, spread 0.049 (2.337)
r²SCAN+rVV10 direct gap: 2.467 eV, spread 0.011 (2.475)
gap in the hybrid: 4.311 eV, spread 0.082 (4.254)
mean inverse hole mass: 0.15 per electron mass, spread 0.11 (0.23)
mean inverse electron mass: 1.18 per electron mass, spread 0.03 (1.20)

Polymorph F1 at 200 K: F1-14 65%, F1-3 32%, F1-37 2.6%. That is 1.9 effective orderings, and DFT moved 18% of the weight.
volume: 15.51 Å³/atom, spread 0.01 (15.50)
r²SCAN+rVV10 gap: 2.379 eV, spread 0.046 (2.362)
r²SCAN+rVV10 direct gap: 2.468 eV, spread 0.018 (2.472)
gap in the hybrid: 4.326 eV, spread 0.077 (4.297)
mean inverse hole mass: 0.14 per electron mass, spread 0.11 (0.18)
mean inverse electron mass: 1.17 per electron mass, spread 0.05 (1.18)

Polymorph F1 at 300 K: F1-14 64%, F1-3 26%, F1-37 9.1%. That is 2.0 effective orderings, and DFT moved 11% of the weight.
volume: 15.51 Å³/atom, spread 0.01 (15.51)
r²SCAN+rVV10 gap: 2.383 eV, spread 0.046 (2.373)
r²SCAN+rVV10 direct gap: 2.474 eV, spread 0.031 (2.477)
gap in the hybrid: 4.332 eV, spread 0.075 (4.315)
mean inverse hole mass: 0.14 per electron mass, spread 0.11 (0.16)
mean inverse electron mass: 1.15 per electron mass, spread 0.07 (1.16)

Polymorph F1 at 450 K: F1-14 58%, F1-3 20%, F1-37 19%, F1-73 2.7%. That is 2.4 effective orderings, and DFT moved 6.3% of the weight.
volume: 15.51 Å³/atom, spread 0.02 (15.51)
r²SCAN+rVV10 gap: 2.389 eV, spread 0.055 (2.385)
r²SCAN+rVV10 direct gap: 2.487 eV, spread 0.050 (2.491)
gap in the hybrid: 4.339 eV, spread 0.081 (4.332)
mean inverse hole mass: 0.15 per electron mass, spread 0.12 (0.17)
mean inverse electron mass: 1.12 per electron mass, spread 0.09 (1.12)

Polymorph F1 at 600 K: F1-14 51%, F1-37 26%, F1-3 16%, F1-73 6.0%. That is 2.8 effective orderings, and DFT moved 4.5% of the weight.
volume: 15.52 Å³/atom, spread 0.02 (15.52)
r²SCAN+rVV10 gap: 2.396 eV, spread 0.068 (2.396)
r²SCAN+rVV10 direct gap: 2.501 eV, spread 0.062 (2.505)
gap in the hybrid: 4.347 eV, spread 0.093 (4.345)
mean inverse hole mass: 0.17 per electron mass, spread 0.12 (0.18)
mean inverse electron mass: 1.10 per electron mass, spread 0.10 (1.10)

Polymorph F1 at 750 K: F1-14 46%, F1-37 31%, F1-3 14%, F1-73 9.4%. That is 3.0 effective orderings, and DFT moved 3.5% of the weight.
volume: 15.52 Å³/atom, spread 0.02 (15.52)
r²SCAN+rVV10 gap: 2.404 eV, spread 0.078 (2.405)
r²SCAN+rVV10 direct gap: 2.512 eV, spread 0.070 (2.516)
gap in the hybrid: 4.356 eV, spread 0.103 (4.356)
mean inverse hole mass: 0.18 per electron mass, spread 0.12 (0.18)
mean inverse electron mass: 1.09 per electron mass, spread 0.10 (1.09)

Polymorph F1 at 900 K: F1-14 42%, F1-37 33%, F1-73 12%, F1-3 12%. That is 3.1 effective orderings, and DFT moved 2.8% of the weight.
volume: 15.52 Å³/atom, spread 0.02 (15.53)
r²SCAN+rVV10 gap: 2.410 eV, spread 0.086 (2.413)
r²SCAN+rVV10 direct gap: 2.522 eV, spread 0.075 (2.525)
gap in the hybrid: 4.364 eV, spread 0.112 (4.365)
mean inverse hole mass: 0.18 per electron mass, spread 0.12 (0.19)
mean inverse electron mass: 1.08 per electron mass, spread 0.10 (1.07)

Polymorph F1 at 1050 K: F1-14 39%, F1-37 35%, F1-73 15%, F1-3 11%. That is 3.2 effective orderings, and DFT moved 2.4% of the weight.
volume: 15.53 Å³/atom, spread 0.02 (15.53)
r²SCAN+rVV10 gap: 2.416 eV, spread 0.092 (2.419)
r²SCAN+rVV10 direct gap: 2.529 eV, spread 0.079 (2.532)
gap in the hybrid: 4.371 eV, spread 0.118 (4.373)
mean inverse hole mass: 0.19 per electron mass, spread 0.12 (0.19)
mean inverse electron mass: 1.07 per electron mass, spread 0.10 (1.07)

Polymorph F1 at 1200 K: F1-14 37%, F1-37 36%, F1-73 17%, F1-3 10%. That is 3.3 effective orderings, and DFT moved 2.2% of the weight.
volume: 15.53 Å³/atom, spread 0.02 (15.53)
r²SCAN+rVV10 gap: 2.421 eV, spread 0.096 (2.424)
r²SCAN+rVV10 direct gap: 2.535 eV, spread 0.081 (2.538)
gap in the hybrid: 4.377 eV, spread 0.123 (4.379)
mean inverse hole mass: 0.19 per electron mass, spread 0.12 (0.19)
mean inverse electron mass: 1.06 per electron mass, spread 0.10 (1.06)

Polymorph F1 at 1500 K: F1-37 37%, F1-14 33%, F1-73 21%, F1-3 8.6%. That is 3.3 effective orderings, and DFT moved 1.8% of the weight.
volume: 15.53 Å³/atom, spread 0.02 (15.53)
r²SCAN+rVV10 gap: 2.429 eV, spread 0.102 (2.432)
r²SCAN+rVV10 direct gap: 2.543 eV, spread 0.084 (2.546)
gap in the hybrid: 4.386 eV, spread 0.130 (4.388)
mean inverse hole mass: 0.19 per electron mass, spread 0.11 (0.20)
mean inverse electron mass: 1.05 per electron mass, spread 0.10 (1.05)

Polymorph F1 at 1800 K: F1-37 38%, F1-14 31%, F1-73 23%, F1-3 7.9%. That is 3.3 effective orderings, and DFT moved 1.5% of the weight.
volume: 15.53 Å³/atom, spread 0.02 (15.53)
r²SCAN+rVV10 gap: 2.435 eV, spread 0.106 (2.437)
r²SCAN+rVV10 direct gap: 2.550 eV, spread 0.086 (2.552)
gap in the hybrid: 4.393 eV, spread 0.135 (4.395)
mean inverse hole mass: 0.20 per electron mass, spread 0.11 (0.20)
mean inverse electron mass: 1.05 per electron mass, spread 0.10 (1.05)

Polymorph S15, which is taken as one ordered structure:
volume: 15.49 Å³/atom
r²SCAN+rVV10 gap: 2.289 eV
r²SCAN+rVV10 direct gap: 2.448 eV
gap in the hybrid: 4.173 eV
mean inverse hole mass: 0.17 per electron mass
mean inverse electron mass: 1.83 per electron mass

Polymorph S28, which is taken as one ordered structure:
volume: 15.48 Å³/atom
r²SCAN+rVV10 gap: 2.246 eV
r²SCAN+rVV10 direct gap: 2.360 eV
gap in the hybrid: 4.165 eV
mean inverse hole mass: 0.26 per electron mass
mean inverse electron mass: 1.70 per electron mass

Polymorph S23, which is taken as one ordered structure:
volume: 15.64 Å³/atom
r²SCAN+rVV10 gap: 2.356 eV
r²SCAN+rVV10 direct gap: 2.413 eV
gap in the hybrid: 4.253 eV
mean inverse hole mass: 0.14 per electron mass
mean inverse electron mass: 1.65 per electron mass

Polymorph S33, which is taken as one ordered structure:
volume: 15.65 Å³/atom
r²SCAN+rVV10 gap: 2.383 eV
r²SCAN+rVV10 direct gap: 2.482 eV
gap in the hybrid: 4.289 eV
mean inverse hole mass: 0.18 per electron mass
mean inverse electron mass: 1.63 per electron mass

Polymorph S68, which is taken as one ordered structure:
volume: 15.67 Å³/atom
r²SCAN+rVV10 gap: 2.400 eV
r²SCAN+rVV10 direct gap: 2.477 eV
gap in the hybrid: 4.292 eV
mean inverse hole mass: 0.16 per electron mass
mean inverse electron mass: 1.63 per electron mass

Polymorph S1542, which is taken as one ordered structure:
volume: 14.23 Å³/atom
r²SCAN+rVV10 gap: 1.376 eV
r²SCAN+rVV10 direct gap: 1.522 eV
gap in the hybrid: 3.373 eV
mean inverse hole mass: 0.20 per electron mass
mean inverse electron mass: 2.19 per electron mass

The average r²SCAN+rVV10 gap of polymorph F1 at 300 K, as each ordering's share times its value:
F1-14: 0.6402 × 2.412 = 1.5444
F1-3: 0.2639 × 2.314 = 0.6107
F1-37: 0.0911 × 2.364 = 0.2154
F1-73: 0.0048 × 2.622 = 0.0126
The sum is 2.3830 over shares of 1.0000, which gives 2.383 eV.

The average r²SCAN+rVV10 gap of polymorph F1 at 900 K, as each ordering's share times its value:
F1-14: 0.4211 × 2.412 = 1.0158
F1-37: 0.3341 × 2.364 = 0.7899
F1-73: 0.1247 × 2.622 = 0.3269
F1-3: 0.1202 × 2.314 = 0.2782
The sum is 2.4108 over shares of 1.0001, which gives 2.411 eV.

The mean density of states of polymorph F1 at 300 K, per eV and atom, every 0.2 eV from -8 eV, with each ordering's valence top or Fermi level at 0:
0.14 0.15 0.17 0.16 0.17 0.09 0.06 0.11 0.17 0.37 0.32 0.27 0.26 0.42 0.59 0.65 0.66 0.48 0.40 0.40 0.34 0.29 0.36 0.40 0.42 0.45 0.57 0.69 0.99 1.11 1.26 1.42 1.58 1.36 0.64 0.28 0.22 0.18 0.08 0.11 0.12 0.01 0.00 0.00 0.00 0.00 0.00 0.00 0.00 0.00 0.00 0.00 0.02 0.03 0.09 0.11 0.06 0.08 0.14 0.18 0.19 0.15 0.18 0.16 0.26 0.36 0.43 0.22 0.13 0.07 0.06 0.13 0.14 0.28 0.30 0.20 0.23 0.39 0.50 0.56 0.59 0.53 0.48 0.46 0.42 0.46 0.45 0.50 0.50

The mean density of states of polymorph F1 at 900 K, per eV and atom, every 0.2 eV from -8 eV, with each ordering's valence top or Fermi level at 0:
0.15 0.14 0.16 0.17 0.16 0.08 0.06 0.11 0.19 0.36 0.33 0.26 0.28 0.44 0.58 0.66 0.62 0.49 0.41 0.39 0.35 0.30 0.38 0.39 0.40 0.47 0.56 0.71 0.98 1.11 1.29 1.43 1.60 1.24 0.61 0.32 0.25 0.17 0.09 0.11 0.12 0.01 0.00 0.00 0.00 0.00 0.00 0.00 0.00 0.00 0.00 0.00 0.01 0.04 0.08 0.10 0.05 0.09 0.14 0.17 0.18 0.15 0.16 0.19 0.28 0.36 0.37 0.24 0.20 0.11 0.11 0.11 0.13 0.24 0.28 0.23 0.24 0.37 0.49 0.54 0.58 0.52 0.49 0.45 0.43 0.48 0.45 0.48 0.50

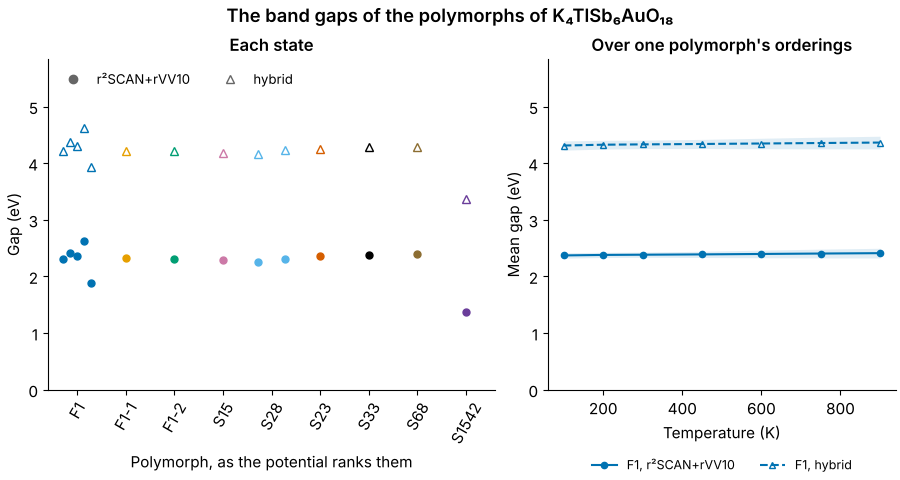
Left, the gaps of each polymorph's states that have DFT, with the hybrid's as triangles; in r²SCAN+rVV10 F1 has 1.88 to 2.62 eV, counting the cell that began quasirandom. Right, each polymorph with shared sites averaged over its own static orderings alone, with their spread shaded. In r²SCAN+rVV10 F1 has 2.38 eV at 300 K and 2.41 at 900 K.

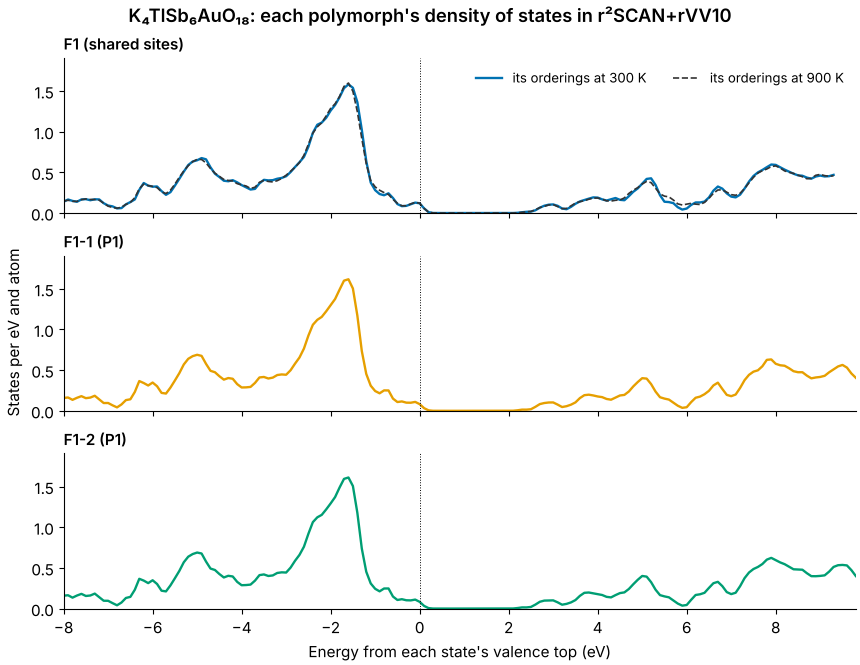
The density of states of F1, F1-1 and F1-2, the lowest 3 polymorphs in the potential at 300 K that have DFT. F1 is averaged over its own static orderings, as weighted at 300 and 900 K. Each state's valence top is put at 0, and each is smeared by 0.1 eV.
